# Powder patterns and thermal motion: BaZn3Au5, polymorph S248

DFT here is VASP in r²SCAN+rVV10.

BaZn3Au5 is treated as an alloy, with no charges.

The phonons here are calculated in the learned interatomic potential that was used for the structure search.

A powder pattern is how a laboratory would recognise the phase. The lines' places follow from the cell by Bragg's law, λ = 2d sin θ, and their strengths from the structure factor F = Σ f·exp(−2π² g·U·g)·exp(2πi g·r), summed over the atoms. Here g is the reciprocal vector of length 1/d, r an atom's place, U its tensor of mean square displacements, and f its scattering strength. For X-rays f starts at the atomic number and falls with sin θ/λ, and for neutrons it's a fixed length, which doesn't grow with the atomic number. Both come from standard tables for neutral, natural atoms. The wavelength is set to λ = 1.5406 Å (copper Kα₁) throughout.

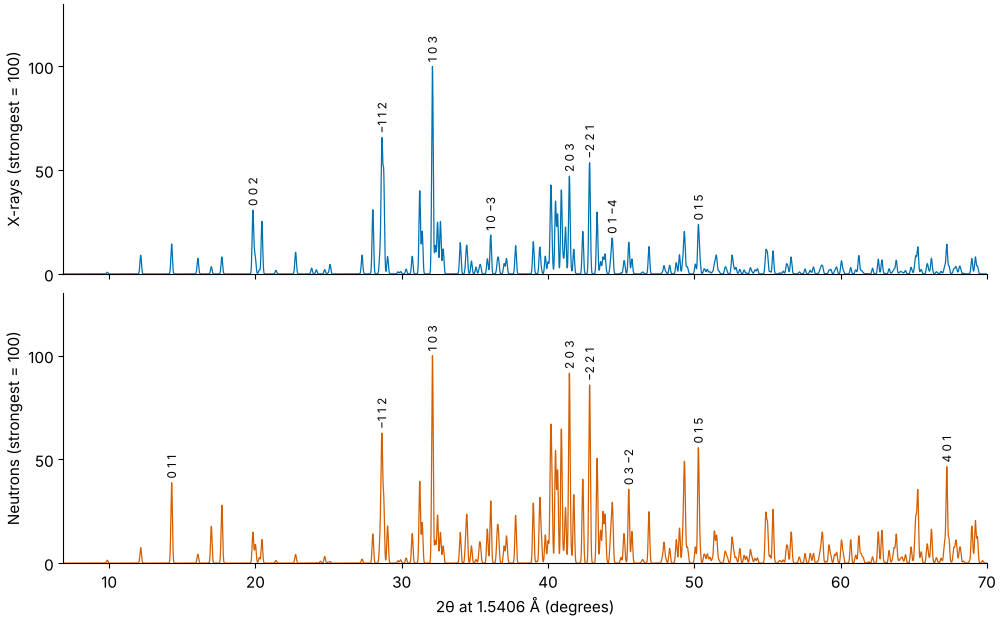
The calculated powder pattern of S248, for X-rays (top) and neutrons (bottom). Lines are given a full width of 0.12°, and some strong peaks are labelled, in the conventional cell of S248, by the reflection that adds the most at their top.

## Polymorph S248

DFT's static cell, in P1, has a = 5.535, b = 7.368 and c = 9.142 Å, with α = 79.8°, β = 81.9° and γ = 87.0°. The thermal strain comes from the learned potential's phonons in twelve strained cells. To first order it is the elastic compliance times Σ E·γ/V, where E is a mode's energy with its zero-point part, γ its Grüneisen tensor and V the volume. At 300 K that gives 0.65%, 0.40% and 0.44% along a, b and c. The cell then has a = 5.571, b = 7.398 and c = 9.182 Å, with α = 79.6°, β = 81.9° and γ = 87.1°, which is 1.4% larger in volume. The fractional coordinates are left as DFT's.

### Thermal motion

An atom of mass m has U = Σ E·e·e*/(m·ω²), averaged over the mesh's wave vectors and summed over the branches, where E is a mode's energy with its zero-point part and e the atom's part of its eigenvector. These come from the learned potential's harmonic phonons, on a mesh of 12×10×8. A finite mesh misses a little of the longest waves' motion. At 300 K the distinct sites have the following, in Å², with B = 8π²U for the mean.

| Element and Wyckoff letter | x | y | z | Least U | Middle | Greatest | Mean U | B |
| --- | --- | --- | --- | --- | --- | --- | --- | --- |
| Zn a | 0.6346 | 0.6780 | 0.3971 | 0.0086 | 0.0131 | 0.0260 | 0.0159 | 1.26 |
| Zn a | 0.0396 | 0.0494 | 0.1070 | 0.0100 | 0.0139 | 0.0247 | 0.0162 | 1.28 |
| Zn a | 0.7595 | 0.9103 | 0.9056 | 0.0084 | 0.0111 | 0.0162 | 0.0119 | 0.94 |
| Zn a | 0.2611 | 0.8934 | 0.8929 | 0.0097 | 0.0100 | 0.0117 | 0.0105 | 0.83 |
| Zn a | 0.3215 | 0.4701 | 0.6395 | 0.0096 | 0.0105 | 0.0125 | 0.0109 | 0.86 |
| Zn a | 0.5768 | 0.3164 | 0.4335 | 0.0098 | 0.0146 | 0.0210 | 0.0152 | 1.20 |
| Ba a | 0.5027 | 0.3953 | 0.0141 | 0.0121 | 0.0137 | 0.0167 | 0.0142 | 1.12 |
| Ba a | 0.0924 | 0.9838 | 0.5186 | 0.0108 | 0.0130 | 0.0202 | 0.0147 | 1.16 |
| Au a | 0.6481 | 0.0298 | 0.3162 | 0.0075 | 0.0183 | 0.0207 | 0.0155 | 1.22 |
| Au a | 0.2158 | 0.5406 | 0.3655 | 0.0083 | 0.0119 | 0.0199 | 0.0134 | 1.06 |
| Au a | 0.8368 | 0.4622 | 0.6079 | 0.0086 | 0.0111 | 0.0143 | 0.0113 | 0.89 |
| Au a | 0.9332 | 0.7044 | 0.1387 | 0.0081 | 0.0104 | 0.0214 | 0.0133 | 1.05 |
| Au a | 0.9546 | 0.3314 | 0.2250 | 0.0076 | 0.0173 | 0.0243 | 0.0164 | 1.29 |
| Au a | 0.5458 | 0.1425 | 0.7121 | 0.0075 | 0.0117 | 0.0158 | 0.0117 | 0.92 |
| Au a | 0.0313 | 0.2186 | 0.8324 | 0.0079 | 0.0116 | 0.0166 | 0.0120 | 0.95 |
| Au a | 0.4299 | 0.8345 | 0.1451 | 0.0079 | 0.0110 | 0.0164 | 0.0118 | 0.93 |
| Au a | 0.0310 | 0.6208 | 0.8317 | 0.0086 | 0.0127 | 0.0191 | 0.0135 | 1.06 |
| Au a | 0.5565 | 0.7602 | 0.6920 | 0.0086 | 0.0135 | 0.0213 | 0.0145 | 1.14 |

| T (K) | Mean U of Zn | Mean U of Ba | Mean U of Au |
| --- | --- | --- | --- |
| 0 | 0.0022 | 0.0018 | 0.0014 |
| 100 | 0.0050 | 0.0051 | 0.0046 |
| 200 | 0.0091 | 0.0097 | 0.0089 |
| 300 | 0.0134 | 0.0144 | 0.0133 |
| 400 | 0.0178 | 0.0192 | 0.0177 |
| 600 | 0.0265 | 0.0287 | 0.0266 |
| 900 | 0.0397 | 0.0430 | 0.0398 |

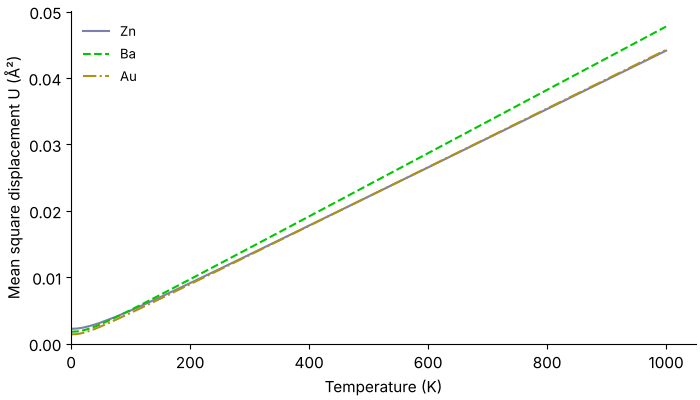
The harmonic mean square displacement along one direction in S248, averaged over directions and over each element's atoms. What remains at 0 K is zero-point motion.

### The strongest X-ray line, worked through

For 1 0 3, d = 2.7857 Å, so 2θ = 32.10° and sin θ/λ = 0.1795 per Å. Each element's sum is over its atoms in the calculated cell of 18, and holds their phases and thermal factors.

| Element | f (electrons) | Sum, real part | Imaginary part |
| --- | --- | --- | --- |
| Zn | 25.02 | 0.529 | −0.043 |
| Ba | 45.92 | −1.507 | −1.046 |
| Au | 68.96 | −5.179 | −3.006 |

Adding f times each sum gives |F| = 486.3 electrons. The line's strength is |F|² times the number of equivalent reflections, 2, times the Lorentz and polarisation factor (1 + cos²2θ)/(sin²θ·cos θ) = 23.4. Neutrons have the same form without the factor 1 + cos²2θ.

### Lines

From 2θ = 3.1° to 70°, 260 distinct reflections reach 1% of the strongest for X-rays or for neutrons. These are the 150 strongest. Reflections that overlap are listed apart.

| h k l | d (Å) | 2θ (°) | Equivalents | X-ray F (electrons) | X-ray strength (strongest = 100) | Neutron F (fm) | Neutron strength (strongest = 100) |
| --- | --- | --- | --- | --- | --- | --- | --- |
| 0 1 0 | 7.2749 | 12.16 | 2 | 66.8 | 14.2 | 7.0 | 11.6 |
| 0 1 1 | 6.2010 | 14.27 | 2 | 99.7 | 22.8 | 18.7 | 60.3 |
| 1 0 0 | 5.5134 | 16.06 | 2 | 81.2 | 11.9 | 7.0 | 6.7 |
| 0 1 −1 | 5.2161 | 16.98 | 2 | 58.8 | 5.5 | 15.0 | 27.4 |
| 1 0 1 | 5.0054 | 17.71 | 2 | 93.6 | 12.9 | 19.6 | 43.4 |
| 0 0 2 | 4.4747 | 19.83 | 2 | 201.4 | 47.4 | 15.9 | 23.0 |
| 1 1 0 | 4.4496 | 19.94 | 2 | 97.9 | 11.1 | 5.8 | 3.0 |
| 1 0 −1 | 4.4345 | 20.01 | 2 | 81.6 | 7.6 | 11.9 | 12.6 |
| 1 −1 0 | 4.3406 | 20.44 | 2 | 190.7 | 39.9 | 14.4 | 17.7 |
| 1 −1 1 | 3.9083 | 22.73 | 2 | 108.0 | 10.3 | 7.8 | 4.3 |
| −1 1 1 | 3.9026 | 22.77 | 2 | 89.9 | 7.1 | 6.1 | 2.6 |
| 0 1 −2 | 3.5447 | 25.10 | 2 | 100.5 | 7.2 | 4.6 | 1.2 |
| 1 0 −2 | 3.2655 | 27.29 | 2 | 154.4 | 14.3 | 7.9 | 3.0 |
| 0 2 −1 | 3.1812 | 28.03 | 2 | 293.4 | 48.7 | 21.7 | 21.9 |
| 1 2 1 | 3.1284 | 28.51 | 2 | 151.9 | 12.6 | 17.9 | 14.4 |
| 1 −1 2 | 3.1185 | 28.60 | 2 | 212.7 | 24.5 | 28.5 | 36.3 |
| −1 1 2 | 3.1127 | 28.66 | 2 | 393.9 | 83.7 | 39.9 | 71.1 |
| 0 2 2 | 3.1005 | 28.77 | 2 | 367.2 | 72.1 | 32.1 | 45.7 |
| 1 2 0 | 3.0728 | 29.04 | 2 | 158.7 | 13.2 | 25.3 | 27.8 |
| −1 2 1 | 2.9080 | 30.72 | 2 | 169.8 | 13.4 | 23.8 | 22.1 |
| 1 1 −2 | 2.8614 | 31.23 | 2 | 374.4 | 62.9 | 40.2 | 61.1 |
| 1 2 2 | 2.8465 | 31.40 | 2 | 268.8 | 32.0 | 28.3 | 30.1 |
| 1 −2 1 | 2.7863 | 32.10 | 2 | 369.8 | 57.9 | 39.6 | 56.5 |
| 1 0 3 | 2.7857 | 32.10 | 2 | 486.3 | 100.0 | 52.5 | 99.4 |
| 1 1 3 | 2.7698 | 32.29 | 2 | 225.1 | 21.2 | 21.6 | 16.6 |
| 2 0 0 | 2.7567 | 32.45 | 2 | 307.4 | 39.0 | 31.9 | 35.8 |
| 2 0 1 | 2.7406 | 32.65 | 2 | 312.5 | 39.8 | 25.7 | 23.0 |
| 1 2 −1 | 2.7256 | 32.83 | 2 | 216.8 | 18.9 | 19.3 | 12.8 |
| 2 1 1 | 2.6344 | 34.00 | 2 | 252.2 | 23.7 | 26.7 | 23.0 |
| 0 2 −2 | 2.6080 | 34.36 | 2 | 52.6 | 1.0 | 14.6 | 6.8 |
| 0 1 −3 | 2.6048 | 34.40 | 2 | 164.9 | 9.9 | 20.7 | 13.6 |
| 2 1 0 | 2.6001 | 34.47 | 2 | 209.1 | 15.9 | 29.6 | 27.7 |
| −1 2 2 | 2.5783 | 34.77 | 2 | 165.8 | 9.8 | 20.4 | 13.0 |
| 2 0 −1 | 2.5399 | 35.31 | 2 | 104.4 | 3.7 | 19.8 | 11.9 |
| 0 2 3 | 2.5342 | 35.39 | 2 | 130.6 | 5.8 | 18.3 | 10.1 |
| 2 0 2 | 2.5027 | 35.85 | 2 | 172.9 | 9.9 | 28.6 | 24.0 |
| 1 0 −3 | 2.4870 | 36.09 | 2 | 300.4 | 29.6 | 40.1 | 46.6 |
| −1 1 3 | 2.4564 | 36.55 | 2 | 163.3 | 8.5 | 27.1 | 20.8 |
| 0 3 1 | 2.4513 | 36.63 | 2 | 164.1 | 8.5 | 23.4 | 15.5 |
| 1 2 3 | 2.4280 | 36.99 | 2 | 145.9 | 6.6 | 20.2 | 11.3 |
| −2 1 1 | 2.4175 | 37.16 | 2 | 182.9 | 10.3 | 25.1 | 17.3 |
| 2 1 −1 | 2.3788 | 37.79 | 2 | 269.5 | 21.5 | 36.6 | 35.8 |
| 0 3 2 | 2.3079 | 39.00 | 2 | 295.5 | 24.1 | 41.9 | 44.2 |
| 2 −1 2 | 2.2830 | 39.44 | 2 | 272.3 | 20.0 | 43.4 | 46.5 |
| 2 2 1 | 2.2773 | 39.54 | 2 | 110.5 | 3.3 | 27.4 | 18.4 |
| 1 1 −3 | 2.2622 | 39.82 | 2 | 226.2 | 13.5 | 29.5 | 21.1 |
| 0 1 4 | 2.2521 | 40.00 | 2 | 185.4 | 9.0 | 26.1 | 16.4 |
| 0 3 −1 | 2.2436 | 40.16 | 2 | 256.4 | 17.0 | 39.5 | 37.2 |
| 1 3 0 | 2.2411 | 40.21 | 2 | 444.5 | 51.0 | 52.3 | 65.1 |
| 0 0 4 | 2.2373 | 40.28 | 2 | 227.1 | 13.3 | 39.7 | 37.5 |
| 2 2 0 | 2.2248 | 40.51 | 2 | 463.0 | 54.4 | 59.4 | 83.1 |
| 2 0 −2 | 2.2172 | 40.66 | 2 | 420.2 | 44.5 | 54.0 | 68.2 |
| 1 3 2 | 2.2040 | 40.91 | 2 | 502.7 | 62.8 | 65.8 | 100.0 |
| 1 1 4 | 2.1984 | 41.02 | 2 | 165.6 | 6.8 | 14.1 | 4.6 |
| 2 2 2 | 2.1895 | 41.20 | 2 | 326.0 | 26.0 | 37.7 | 32.4 |
| −1 3 1 | 2.1893 | 41.20 | 2 | 192.2 | 9.0 | 19.7 | 8.9 |
| 1 0 4 | 2.1781 | 41.42 | 2 | 214.5 | 11.1 | 29.1 | 19.2 |
| 2 0 3 | 2.1763 | 41.46 | 2 | 403.5 | 39.3 | 59.2 | 79.0 |
| 2 1 3 | 2.1752 | 41.48 | 2 | 342.8 | 28.3 | 47.9 | 51.8 |
| 2 −2 0 | 2.1703 | 41.58 | 2 | 95.4 | 2.2 | 16.1 | 5.8 |
| −2 1 2 | 2.1611 | 41.76 | 2 | 280.5 | 18.7 | 48.0 | 51.2 |
| 0 2 −3 | 2.1311 | 42.38 | 2 | 374.3 | 32.2 | 53.8 | 62.8 |
| 2 −2 1 | 2.1101 | 42.82 | 2 | 428.4 | 41.2 | 52.8 | 59.5 |
| −2 2 1 | 2.1083 | 42.86 | 2 | 469.2 | 49.3 | 62.6 | 83.3 |
| 1 −3 1 | 2.0854 | 43.35 | 2 | 459.4 | 46.0 | 60.0 | 75.0 |
| 2 1 −2 | 2.0829 | 43.41 | 2 | 86.9 | 1.6 | 17.1 | 6.1 |
| 0 2 4 | 2.0745 | 43.59 | 2 | 205.0 | 9.1 | 34.1 | 24.0 |
| 0 3 3 | 2.0670 | 43.76 | 2 | 239.2 | 12.2 | 42.7 | 37.3 |
| −1 3 2 | 2.0609 | 43.90 | 2 | 261.5 | 14.5 | 40.8 | 34.0 |
| 1 −2 3 | 2.0444 | 44.27 | 2 | 179.5 | 6.7 | 28.8 | 16.6 |
| 0 1 −4 | 2.0405 | 44.36 | 2 | 275.4 | 15.7 | 33.8 | 22.8 |
| 1 2 4 | 2.0378 | 44.42 | 2 | 284.3 | 16.7 | 39.3 | 30.8 |
| 2 −1 3 | 2.0051 | 45.18 | 2 | 183.2 | 6.7 | 30.2 | 17.7 |
| 2 2 3 | 2.0026 | 45.24 | 2 | 163.0 | 5.3 | 19.6 | 7.4 |
| 0 3 −2 | 1.9911 | 45.52 | 2 | 340.4 | 22.6 | 53.1 | 54.0 |
| 1 0 −4 | 1.9821 | 45.74 | 2 | 241.1 | 11.2 | 35.2 | 23.5 |
| 1 2 −3 | 1.9355 | 46.90 | 2 | 336.9 | 20.7 | 46.0 | 38.5 |
| 1 −3 2 | 1.8964 | 47.93 | 2 | 188.5 | 6.2 | 29.4 | 15.2 |
| −2 1 3 | 1.8827 | 48.30 | 2 | 138.9 | 3.3 | 18.9 | 6.2 |
| −1 3 3 | 1.8659 | 48.76 | 2 | 217.0 | 7.9 | 29.3 | 14.6 |
| −1 2 4 | 1.8579 | 48.99 | 2 | 276.5 | 12.6 | 33.4 | 18.8 |
| 2 3 2 | 1.8577 | 48.99 | 2 | 107.5 | 1.9 | 20.9 | 7.4 |
| 3 0 1 | 1.8501 | 49.21 | 2 | 219.2 | 7.9 | 30.9 | 16.1 |
| 0 4 1 | 1.8465 | 49.31 | 2 | 398.6 | 25.9 | 57.3 | 55.0 |
| 2 3 0 | 1.8445 | 49.37 | 2 | 234.3 | 8.9 | 43.0 | 30.8 |
| 2 2 −2 | 1.8401 | 49.50 | 2 | 155.8 | 3.9 | 20.4 | 6.9 |
| 3 0 0 | 1.8378 | 49.56 | 2 | 130.0 | 2.7 | 21.4 | 7.6 |
| 3 1 1 | 1.8202 | 50.07 | 2 | 214.4 | 7.2 | 27.0 | 11.8 |
| 0 1 5 | 1.8132 | 50.28 | 2 | 480.3 | 36.0 | 72.4 | 84.8 |
| 0 3 4 | 1.8097 | 50.38 | 2 | 261.3 | 10.6 | 28.2 | 12.8 |
| 3 1 0 | 1.7928 | 50.89 | 2 | 149.8 | 3.4 | 20.7 | 6.8 |
| −2 3 1 | 1.7771 | 51.37 | 2 | 213.9 | 6.8 | 38.3 | 22.9 |
| 1 0 5 | 1.7742 | 51.47 | 2 | 204.3 | 6.2 | 15.0 | 3.5 |
| 0 2 −4 | 1.7724 | 51.52 | 2 | 245.7 | 8.9 | 30.8 | 14.7 |
| 2 3 3 | 1.7538 | 52.11 | 2 | 168.9 | 4.1 | 20.9 | 6.7 |
| 2 −1 4 | 1.7393 | 52.58 | 2 | 200.8 | 5.7 | 27.0 | 10.9 |
| 0 3 −3 | 1.7387 | 52.60 | 2 | 231.6 | 7.5 | 22.3 | 7.5 |
| 1 −2 4 | 1.7357 | 52.69 | 2 | 181.1 | 4.6 | 23.4 | 8.2 |
| 1 2 5 | 1.7227 | 53.12 | 2 | 140.4 | 2.7 | 21.5 | 6.8 |
| 1 −4 0 | 1.7141 | 53.41 | 2 | 148.1 | 3.0 | 19.9 | 5.8 |
| 3 1 −1 | 1.7016 | 53.83 | 2 | 186.1 | 4.6 | 26.0 | 9.8 |
| 0 1 −5 | 1.6715 | 54.88 | 2 | 266.7 | 9.1 | 42.9 | 25.8 |
| 3 1 3 | 1.6710 | 54.90 | 2 | 205.3 | 5.4 | 21.8 | 6.7 |
| 3 0 3 | 1.6685 | 54.99 | 2 | 269.3 | 9.2 | 31.5 | 13.9 |
| 3 2 2 | 1.6676 | 55.02 | 2 | 218.0 | 6.0 | 33.5 | 15.7 |
| 3 2 0 | 1.6576 | 55.38 | 2 | 168.8 | 3.6 | 27.9 | 10.8 |
| −1 3 4 | 1.6576 | 55.38 | 2 | 330.9 | 13.7 | 45.8 | 29.0 |
| 2 0 −4 | 1.6327 | 56.30 | 2 | 209.9 | 5.3 | 26.8 | 9.7 |
| 1 3 −3 | 1.6303 | 56.39 | 2 | 204.5 | 5.0 | 26.9 | 9.7 |
| 3 0 −2 | 1.6247 | 56.60 | 2 | 285.1 | 9.7 | 31.6 | 13.3 |
| 2 2 −3 | 1.6234 | 56.66 | 2 | 155.0 | 2.9 | 29.6 | 11.7 |
| −3 1 2 | 1.5996 | 57.58 | 2 | 180.4 | 3.7 | 23.5 | 7.2 |
| 0 4 −2 | 1.5906 | 57.93 | 2 | 126.6 | 1.8 | 22.6 | 6.6 |
| 2 3 −2 | 1.5851 | 58.15 | 2 | 180.2 | 3.6 | 22.1 | 6.2 |
| 1 3 5 | 1.5747 | 58.57 | 2 | 113.9 | 1.4 | 21.6 | 5.9 |
| −1 4 3 | 1.5720 | 58.68 | 2 | 201.7 | 4.5 | 27.9 | 9.8 |
| 2 2 5 | 1.5699 | 58.77 | 2 | 194.9 | 4.2 | 38.6 | 18.8 |
| 2 −2 4 | 1.5592 | 59.21 | 2 | 159.3 | 2.7 | 32.6 | 13.3 |
| 0 4 4 | 1.5502 | 59.59 | 2 | 118.3 | 1.5 | 21.8 | 5.8 |
| 3 −2 2 | 1.5468 | 59.74 | 2 | 213.7 | 4.8 | 25.1 | 7.8 |
| 1 4 4 | 1.5394 | 60.05 | 2 | 257.0 | 6.9 | 29.9 | 10.9 |
| 1 −4 2 | 1.5387 | 60.08 | 2 | 177.5 | 3.3 | 23.2 | 6.6 |
| 2 4 0 | 1.5364 | 60.18 | 2 | 149.9 | 2.3 | 22.7 | 6.3 |
| 3 0 4 | 1.5246 | 60.70 | 2 | 218.0 | 4.8 | 38.2 | 17.5 |
| 2 −1 5 | 1.5121 | 61.25 | 2 | 293.0 | 8.6 | 35.9 | 15.2 |
| 3 3 0 | 1.4832 | 62.58 | 2 | 334.2 | 10.6 | 43.5 | 21.7 |
| 3 0 −3 | 1.4782 | 62.81 | 2 | 265.0 | 6.6 | 37.1 | 15.7 |
| 1 2 6 | 1.4775 | 62.85 | 2 | 216.4 | 4.4 | 29.4 | 9.9 |
| −3 1 3 | 1.4676 | 63.32 | 2 | 204.6 | 3.9 | 28.9 | 9.4 |
| 2 4 −1 | 1.4609 | 63.64 | 2 | 150.3 | 2.1 | 25.4 | 7.2 |
| 2 3 5 | 1.4575 | 63.81 | 2 | 334.7 | 10.2 | 43.6 | 21.2 |
| 1 5 2 | 1.4372 | 64.82 | 2 | 232.0 | 4.7 | 32.8 | 11.7 |
| 2 3 −3 | 1.4322 | 65.07 | 2 | 226.7 | 4.5 | 29.5 | 9.4 |
| −2 3 4 | 1.4309 | 65.14 | 2 | 243.5 | 5.2 | 26.0 | 7.3 |
| 2 2 −4 | 1.4307 | 65.15 | 2 | 263.4 | 6.0 | 44.9 | 21.8 |
| 3 −3 1 | 1.4287 | 65.25 | 2 | 261.4 | 5.9 | 43.8 | 20.7 |
| −3 3 1 | 1.4279 | 65.29 | 2 | 425.7 | 15.7 | 59.1 | 37.7 |
| −1 5 1 | 1.4103 | 66.21 | 2 | 353.0 | 10.5 | 45.1 | 21.6 |
| 1 0 −6 | 1.3932 | 67.13 | 2 | 143.4 | 1.7 | 23.8 | 5.9 |
| 2 −4 2 | 1.3931 | 67.14 | 2 | 163.3 | 2.2 | 24.7 | 6.3 |
| 4 0 1 | 1.3908 | 67.26 | 2 | 523.1 | 22.3 | 83.1 | 71.6 |
| 1 3 6 | 1.3880 | 67.42 | 2 | 238.9 | 4.6 | 36.8 | 14.0 |
| 2 −2 5 | 1.3821 | 67.74 | 2 | 180.1 | 2.6 | 27.2 | 7.6 |
| −2 2 5 | 1.3796 | 67.88 | 2 | 159.1 | 2.0 | 27.2 | 7.5 |
| 4 0 0 | 1.3784 | 67.95 | 2 | 116.9 | 1.1 | 23.9 | 5.8 |
| −1 2 6 | 1.3751 | 68.14 | 2 | 241.1 | 4.6 | 27.8 | 7.9 |
| 2 −3 4 | 1.3738 | 68.21 | 2 | 179.1 | 2.5 | 27.2 | 7.5 |
| 3 2 5 | 1.3604 | 68.97 | 2 | 358.1 | 9.9 | 49.5 | 24.5 |
| 1 5 −1 | 1.3562 | 69.22 | 2 | 408.2 | 12.8 | 56.1 | 31.4 |
| 1 −5 1 | 1.3539 | 69.36 | 2 | 268.8 | 5.5 | 43.5 | 18.8 |

## Limits

As a test, six supercells were drawn from the harmonic phonons' own distribution of displacements, with zero-point motion. This is the rms force that the harmonic constants miss in them, as a share of the whole, at the first of 100, 300 and 600 K where it passes 40%. The test's supercell is smaller than the phonons', and has harmonic constants of its own. A large share need not shift an element's mean frequency much.

| T (K) | All atoms of S248 | Zn | Ba | Au |
| --- | --- | --- | --- | --- |
| 600 | 46% | 44% | 33% | 48% |

Texture, absorption, anomalous scattering and diffuse scattering are left out. In S248 46% of the rms force at 600 K isn't harmonic, so its values at that temperature and above are rough.
